# Thermoelectric transport: GdMnSbO5, polymorph S2

The bands are VASP's, in r²SCAN, with a Hubbard U where the polymorph has one.

The nominal charges in GdMnSbO5 are Gd +3, Mn +2, Sb +5 and O -2.

## Thermoelectric transport in GdMnSbO5 (S2)

The values are those of state S2, which stands for the polymorph. The bands, and any rates of scattering, are those of the calculation of the carriers.

### From the bands alone

The Seebeck coefficient S is the mean entropy that a carrier takes with it, over its charge. It depends on how the time between collisions changes with energy, and not on its size, so with few carriers, all of one kind, the bands nearly settle it. Rigid bands are filled to each doping. Two simple models show how much it hangs on the scattering: one time for all carriers, and a rate in proportion to the density of states, as sound waves give. σ/τ is the conductivity for each second of that one time. A mean S is tr(σS)/tr σ, in which each direction counts by its conductivity, so off-diagonal terms can put it outside the three entries shown. The second model's rate can turn the sign of S, which is that model's doing and no prediction. Where heat excites about as many carriers as the doping gives, electrons and holes cancel in S, which then hangs on the gap and on the ratio of their times.

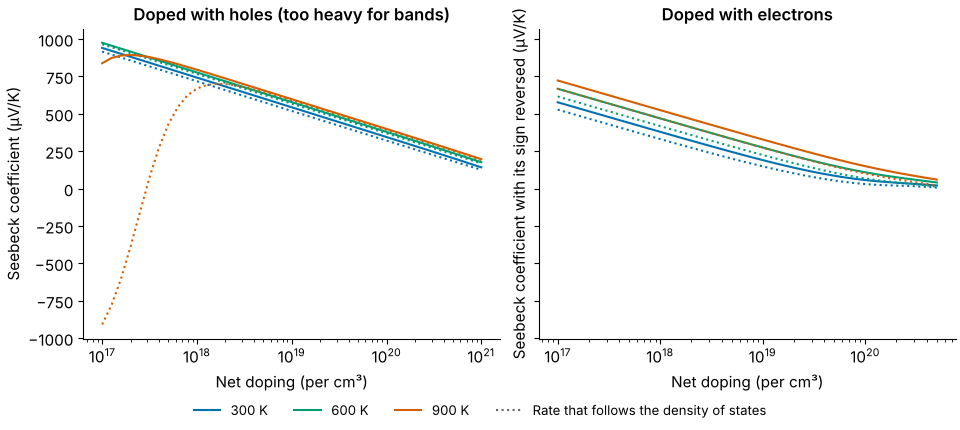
The Seebeck coefficient of GdMnSbO5 (S2) from its bands alone, for grains side by side. Solid lines give every carrier the same time between collisions, and dotted ones a rate of scattering in proportion to the density of states. Where the carriers are too heavy for bands, the values are only formal.

With holes, which are too heavy for band transport, so that these are formal values, BoltzTraP2's sums give the following, with S in μV/K:

| T (K) | Net doping per cm³ | Fermi level into the band (eV) | S xx | S yy | S zz | Mean S | Mean S in the second model | σ/τ (S/(m s)) |
| --- | --- | --- | --- | --- | --- | --- | --- | --- |
| 300 | 10¹⁷ | −0.238 | +918 | +949 | +941 | +941 | +916 | 2.91×10¹⁴ |
| 300 | 3×10¹⁷ | −0.210 | +824 | +855 | +847 | +846 | +822 | 8.74×10¹⁴ |
| 300 | 10¹⁸ | −0.179 | +720 | +751 | +743 | +742 | +718 | 2.91×10¹⁵ |
| 300 | 3×10¹⁸ | −0.151 | +625 | +656 | +648 | +648 | +623 | 8.73×10¹⁵ |
| 300 | 10¹⁹ | −0.119 | +522 | +553 | +545 | +544 | +520 | 2.91×10¹⁶ |
| 300 | 3×10¹⁹ | −0.091 | +427 | +458 | +450 | +449 | +425 | 8.70×10¹⁶ |
| 300 | 10²⁰ | −0.059 | +323 | +354 | +346 | +345 | +322 | 2.87×10¹⁷ |
| 300 | 3×10²⁰ | −0.029 | +227 | +258 | +250 | +250 | +228 | 8.33×10¹⁷ |
| 300 | 10²¹ | +0.009 | +121 | +152 | +142 | +142 | +126 | 2.47×10¹⁸ |
| 600 | 10¹⁷ | −0.523 | +962 | +983 | +975 | +975 | +965 | 1.63×10¹⁴ |
| 600 | 3×10¹⁷ | −0.466 | +867 | +888 | +880 | +881 | +870 | 4.90×10¹⁴ |
| 600 | 10¹⁸ | −0.404 | +763 | +784 | +776 | +777 | +767 | 1.63×10¹⁵ |
| 600 | 3×10¹⁸ | −0.347 | +669 | +689 | +682 | +682 | +672 | 4.90×10¹⁵ |
| 600 | 10¹⁹ | −0.285 | +565 | +586 | +578 | +579 | +568 | 1.63×10¹⁶ |
| 600 | 3×10¹⁹ | −0.228 | +470 | +491 | +483 | +484 | +474 | 4.88×10¹⁶ |
| 600 | 10²⁰ | −0.165 | +366 | +387 | +379 | +380 | +370 | 1.61×10¹⁷ |
| 600 | 3×10²⁰ | −0.106 | +270 | +291 | +283 | +284 | +274 | 4.71×10¹⁷ |
| 600 | 10²¹ | −0.038 | +163 | +184 | +176 | +177 | +168 | 1.43×10¹⁸ |
| 900 | 10¹⁷ | −0.819 | +494 | +792 | +916 | +838 | −908 | 1.17×10¹⁴ |
| 900 | 3×10¹⁷ | −0.733 | +823 | +881 | +890 | +882 | +24 | 3.29×10¹⁴ |
| 900 | 10¹⁸ | −0.640 | +781 | +801 | +795 | +795 | +669 | 1.09×10¹⁵ |
| 900 | 3×10¹⁸ | −0.555 | +692 | +708 | +701 | +702 | +682 | 3.26×10¹⁵ |
| 900 | 10¹⁹ | −0.461 | +589 | +604 | +597 | +598 | +591 | 1.09×10¹⁶ |
| 900 | 3×10¹⁹ | −0.376 | +495 | +510 | +502 | +503 | +497 | 3.25×10¹⁶ |
| 900 | 10²⁰ | −0.282 | +391 | +406 | +398 | +399 | +393 | 1.07×10¹⁷ |
| 900 | 3×10²⁰ | −0.195 | +295 | +310 | +302 | +304 | +298 | 3.15×10¹⁷ |
| 900 | 10²¹ | −0.095 | +189 | +203 | +195 | +197 | +192 | 9.69×10¹⁷ |

With four different tenths of the k-points left out of the fit, the mean S at 300 K and 10¹⁹ holes per cm³ is +541.7, +543.9, +543.6 and +543.0.

With electrons, BoltzTraP2's sums give the following, with S in μV/K:

| T (K) | Net doping per cm³ | Fermi level into the band (eV) | S xx | S yy | S zz | Mean S | Mean S in the second model | σ/τ (S/(m s)) |
| --- | --- | --- | --- | --- | --- | --- | --- | --- |
| 300 | 10¹⁷ | −0.109 | −576 | −577 | −579 | −577 | −528 | 6.66×10¹⁵ |
| 300 | 3×10¹⁷ | −0.080 | −482 | −482 | −485 | −483 | −434 | 2.00×10¹⁶ |
| 300 | 10¹⁸ | −0.048 | −379 | −379 | −382 | −380 | −332 | 6.66×10¹⁶ |
| 300 | 3×10¹⁸ | −0.017 | −287 | −287 | −289 | −287 | −241 | 1.99×10¹⁷ |
| 300 | 10¹⁹ | +0.023 | −191 | −191 | −192 | −191 | −149 | 6.61×10¹⁷ |
| 300 | 3×10¹⁹ | +0.076 | −116 | −115 | −113 | −115 | −79 | 1.94×10¹⁸ |
| 300 | 10²⁰ | +0.177 | −59 | −59 | −54 | −58 | −31 | 5.97×10¹⁸ |
| 300 | 3×10²⁰ | +0.347 | −30 | −30 | −36 | −32 | −17 | 1.59×10¹⁹ |
| 600 | 10¹⁷ | −0.274 | −669 | −668 | −666 | −668 | −616 | 6.34×10¹⁵ |
| 600 | 3×10¹⁷ | −0.217 | −574 | −574 | −572 | −573 | −521 | 1.90×10¹⁶ |
| 600 | 10¹⁸ | −0.154 | −471 | −470 | −468 | −470 | −418 | 6.33×10¹⁶ |
| 600 | 3×10¹⁸ | −0.095 | −377 | −377 | −374 | −376 | −325 | 1.90×10¹⁷ |
| 600 | 10¹⁹ | −0.027 | −276 | −276 | −273 | −275 | −225 | 6.28×10¹⁷ |
| 600 | 3×10¹⁹ | +0.047 | −190 | −189 | −186 | −189 | −141 | 1.85×10¹⁸ |
| 600 | 10²⁰ | +0.163 | −110 | −110 | −108 | −110 | −68 | 5.81×10¹⁸ |
| 600 | 3×10²⁰ | +0.340 | −59 | −59 | −64 | −61 | −31 | 1.57×10¹⁹ |
| 900 | 10¹⁷ | −0.460 | −724 | −724 | −721 | −723 | −668 | 6.01×10¹⁵ |
| 900 | 3×10¹⁷ | −0.375 | −630 | −629 | −627 | −628 | −573 | 1.80×10¹⁶ |
| 900 | 10¹⁸ | −0.281 | −526 | −526 | −523 | −525 | −470 | 6.00×10¹⁶ |
| 900 | 3×10¹⁸ | −0.195 | −432 | −431 | −429 | −431 | −376 | 1.80×10¹⁷ |
| 900 | 10¹⁹ | −0.096 | −330 | −329 | −327 | −329 | −274 | 5.96×10¹⁷ |
| 900 | 3×10¹⁹ | +0.002 | −240 | −239 | −237 | −239 | −186 | 1.76×10¹⁸ |
| 900 | 10²⁰ | +0.138 | −151 | −150 | −150 | −150 | −101 | 5.60×10¹⁸ |
| 900 | 3×10²⁰ | +0.326 | −87 | −86 | −85 | −86 | −45 | 1.52×10¹⁹ |

With four different tenths of the k-points left out of the fit, the mean S at 300 K and 10¹⁹ electrons per cm³ is −190.9, −191.1, −191.0 and −191.0.

### Limits

The error bar on a Seebeck coefficient from the bands alone is its largest change when a tenth of the k-points is left out of the fit. That covers the sampling alone, and not the functional or the model. Two of the holes' bands meet within 0.1 eV of the edge. The series rounds such a crossing, which can move the mass by more than its error bar. U − J is 1.8 eV on Mn d, as fixed by matching HSE06's moment in this compound; 4.7 eV on Gd f, as fixed by linear response in this compound. The moments were started opposed, as in the lowest of the calculated orders, and the cell ended with 0.0 μB. That state is kept at every temperature. Spin–orbit coupling is left out, though it's strong in the open f shell of Gd. So the moments are of spin alone, and wherever f states carry the current these values may be off by far more than their error bars. Any open shell's filling is the one in which the run settled, and wasn't compared with others. No power factor is given. Moments that heat has disordered would scatter the carriers and change their bands, which this calculation leaves out. The holes are so heavy that they may hop, and the Seebeck coefficient of a band then doesn't apply. The bands are taken as rigid, and as they are at 0 K. Whether the crystal can be doped so far, or survives these temperatures, isn't decided here.
